# Raman spectra of a single crystal: KTl2Zn12Ag6Au3F36, polymorph F1-3

The nominal charges in KTl2Zn12Ag6Au3F36 are K +1, Tl +1, Zn +2, Ag +1, Au +1 and F -1.

The modes are from r²SCAN+rVV10, and the response to a field from r²SCAN, in our DFT code.

A single crystal shows a mode's Raman tensor entry by entry. With the laser polarised along i and the analyser along j, a line's area goes as the square of the entry ij, summed over a degenerate mode's partners, times (ν₀ − ν)⁴ (n + 1)/ν, as in a powder. The tensors are those calculated for the Raman spectrum, in the Cartesian axes of the relaxed cell, and are printed in its log.

The largest area is that of the mode at 21 cm⁻¹ (A) in the geometry yy, where the squared entry is 0.0274 Å⁴/amu. With that as 100, at 532 nm and 300 K, the areas are:

| cm⁻¹ | Symmetry | xx | yy | zz | yz | xz | xy |
| --- | --- | --- | --- | --- | --- | --- | --- |
| 21.5 | A | 0.7 | 100.0 | 1.0 | 0.1 | 0.1 | 27.2 |
| 24.4 | A | 0.3 | 0.9 | 0.0 | 0.9 | 0.1 | 0.1 |
| 25.4 | A | 0.1 | 1.5 | 0.0 | 0.4 | 0.1 | 0.0 |
| 29.9 | A | 12.5 | 0.3 | 0.2 | 1.1 | 0.9 | 0.3 |
| 33.9 | A | 0.0 | 1.3 | 0.0 | 0.0 | 0.1 | 1.0 |
| 36.9 | A | 2.4 | 0.0 | 0.1 | 0.3 | 0.2 | 3.1 |
| 37.6 | A | 0.3 | 0.0 | 0.2 | 0.0 | 0.1 | 0.6 |
| 38.5 | A | 0.3 | 1.3 | 0.1 | 0.5 | 0.1 | 0.1 |
| 45.7 | A | 0.0 | 1.0 | 0.0 | 0.5 | 0.1 | 0.0 |
| 46.2 | A | 0.4 | 0.3 | 0.0 | 0.3 | 0.0 | 0.0 |
| 49.9 | A | 0.3 | 3.8 | 0.0 | 0.2 | 0.2 | 0.5 |
| 50.6 | A | 0.0 | 0.1 | 0.0 | 0.0 | 0.0 | 0.0 |
| 53.0 | A | 0.0 | 3.9 | 0.2 | 0.5 | 0.9 | 0.3 |
| 53.6 | A | 2.8 | 0.2 | 0.7 | 0.5 | 2.8 | 0.0 |
| 54.3 | A | 4.3 | 0.1 | 0.3 | 0.1 | 1.3 | 0.6 |
| 56.4 | A | 0.0 | 0.0 | 0.7 | 0.0 | 0.0 | 0.0 |
| 57.6 | A | 0.1 | 0.3 | 0.0 | 0.1 | 0.1 | 0.1 |
| 58.4 | A | 0.2 | 0.0 | 0.0 | 0.0 | 0.0 | 1.1 |
| 59.1 | A | 0.1 | 0.1 | 0.0 | 0.6 | 0.0 | 0.2 |
| 61.5 | A | 0.1 | 0.1 | 0.0 | 0.0 | 0.0 | 0.2 |
| 63.4 | A | 0.6 | 0.2 | 0.0 | 0.5 | 0.1 | 0.7 |
| 65.4 | A | 4.5 | 18.9 | 2.0 | 0.0 | 0.4 | 18.9 |
| 65.9 | A | 2.7 | 30.1 | 0.5 | 0.2 | 0.0 | 13.9 |
| 68.9 | A | 0.0 | 0.1 | 0.0 | 0.0 | 0.0 | 0.2 |
| 70.0 | A | 0.3 | 0.7 | 0.1 | 0.0 | 0.0 | 0.2 |
| 70.9 | A | 0.3 | 1.8 | 0.0 | 0.0 | 0.0 | 0.0 |
| 72.0 | A | 0.2 | 1.2 | 0.0 | 0.0 | 0.0 | 0.3 |
| 73.5 | A | 0.0 | 2.4 | 0.3 | 0.0 | 0.0 | 0.1 |
| 78.0 | A | 0.0 | 3.5 | 0.1 | 0.1 | 0.1 | 0.0 |
| 80.2 | A | 0.1 | 0.0 | 0.0 | 0.4 | 0.0 | 2.2 |
| 85.9 | A | 0.5 | 0.5 | 0.1 | 0.2 | 0.0 | 0.1 |
| 87.7 | A | 0.1 | 13.8 | 1.3 | 0.0 | 0.1 | 5.1 |
| 89.8 | A | 0.2 | 0.3 | 0.0 | 0.4 | 0.1 | 0.0 |
| 91.9 | A | 0.3 | 0.2 | 0.5 | 0.1 | 0.1 | 0.0 |
| 94.8 | A | 0.3 | 0.4 | 0.0 | 1.1 | 0.4 | 0.5 |
| 97.3 | A | 0.0 | 0.0 | 0.0 | 0.1 | 0.2 | 0.0 |
| 98.8 | A | 0.0 | 2.2 | 0.0 | 0.1 | 0.2 | 0.4 |
| 102.2 | A | 0.0 | 1.1 | 0.0 | 0.2 | 0.0 | 0.2 |
| 102.9 | A | 0.1 | 1.6 | 0.1 | 0.3 | 0.3 | 0.0 |
| 103.7 | A | 0.0 | 0.1 | 0.0 | 0.2 | 0.0 | 0.0 |
| 105.7 | A | 0.0 | 0.2 | 0.0 | 0.2 | 0.0 | 0.0 |
| 106.8 | A | 0.2 | 0.9 | 0.0 | 0.0 | 0.0 | 0.1 |
| 107.3 | A | 0.0 | 0.0 | 0.0 | 0.0 | 0.9 | 0.0 |
| 107.9 | A | 0.1 | 0.1 | 0.0 | 0.0 | 0.0 | 0.1 |
| 111.3 | A | 0.0 | 0.2 | 0.0 | 0.2 | 0.7 | 0.1 |
| 113.8 | A | 0.1 | 0.2 | 0.0 | 1.0 | 3.2 | 0.0 |
| 115.7 | A | 0.1 | 0.1 | 0.4 | 0.8 | 0.0 | 0.0 |
| 117.8 | A | 0.0 | 0.2 | 1.1 | 1.4 | 0.0 | 0.1 |
| 118.6 | A | 0.1 | 1.4 | 0.3 | 1.4 | 2.4 | 0.0 |
| 120.4 | A | 0.0 | 0.4 | 0.0 | 0.0 | 1.0 | 0.3 |
| 123.2 | A | 0.0 | 0.4 | 0.2 | 0.3 | 0.4 | 0.4 |
| 124.7 | A | 0.1 | 0.7 | 0.8 | 1.4 | 0.2 | 0.0 |
| 127.3 | A | 0.8 | 0.0 | 0.0 | 0.2 | 0.2 | 0.0 |
| 128.9 | A | 0.0 | 0.2 | 0.6 | 1.8 | 0.0 | 0.0 |
| 130.4 | A | 0.0 | 0.3 | 0.0 | 0.2 | 0.9 | 0.1 |
| 133.2 | A | 0.4 | 2.4 | 3.4 | 8.0 | 10.7 | 1.9 |
| 135.1 | A | 0.7 | 0.1 | 0.6 | 0.0 | 4.3 | 0.2 |
| 136.8 | A | 0.1 | 0.3 | 0.3 | 0.4 | 2.0 | 0.4 |
| 137.6 | A | 0.1 | 0.0 | 0.6 | 0.5 | 3.6 | 0.1 |
| 138.3 | A | 0.5 | 0.4 | 0.0 | 1.1 | 1.5 | 0.0 |
| 143.4 | A | 0.3 | 2.8 | 1.3 | 0.0 | 3.3 | 0.1 |
| 146.5 | A | 0.4 | 0.1 | 0.0 | 0.1 | 0.4 | 0.1 |
| 147.4 | A | 0.9 | 0.2 | 0.3 | 0.0 | 6.6 | 0.5 |
| 151.7 | A | 0.5 | 0.4 | 0.0 | 0.9 | 0.1 | 0.0 |
| 156.2 | A | 0.1 | 0.0 | 0.0 | 0.6 | 1.1 | 0.1 |
| 158.5 | A | 0.1 | 0.1 | 0.0 | 0.5 | 0.0 | 0.1 |
| 162.5 | A | 0.2 | 0.3 | 0.1 | 0.1 | 0.2 | 0.0 |
| 165.0 | A | 0.0 | 0.3 | 0.3 | 0.0 | 0.7 | 0.0 |
| 166.5 | A | 0.3 | 0.2 | 0.3 | 0.5 | 3.0 | 0.5 |
| 168.5 | A | 0.2 | 0.7 | 0.4 | 0.3 | 0.5 | 0.0 |
| 169.4 | A | 0.0 | 1.0 | 0.1 | 0.1 | 0.5 | 0.1 |
| 171.1 | A | 0.2 | 0.5 | 0.1 | 0.6 | 0.5 | 1.1 |
| 172.4 | A | 0.2 | 0.7 | 0.0 | 0.1 | 0.4 | 0.0 |
| 173.9 | A | 0.0 | 0.4 | 0.0 | 0.1 | 0.0 | 0.0 |
| 176.3 | A | 0.2 | 0.9 | 0.0 | 0.4 | 0.1 | 0.0 |
| 179.8 | A | 0.0 | 0.1 | 0.0 | 0.0 | 0.0 | 0.0 |
| 182.8 | A | 0.3 | 1.0 | 0.0 | 0.0 | 0.0 | 0.1 |
| 183.5 | A | 0.2 | 0.0 | 0.0 | 0.7 | 0.3 | 0.1 |
| 184.8 | A | 0.0 | 0.5 | 0.1 | 0.2 | 0.9 | 0.0 |
| 186.1 | A | 0.5 | 1.2 | 0.3 | 0.0 | 0.6 | 0.0 |
| 188.5 | A | 0.4 | 0.5 | 0.4 | 0.0 | 0.0 | 0.0 |
| 189.5 | A | 1.5 | 2.2 | 0.3 | 0.0 | 0.7 | 0.0 |
| 191.1 | A | 0.4 | 0.3 | 1.0 | 0.4 | 2.4 | 0.0 |
| 193.5 | A | 0.1 | 0.4 | 1.9 | 1.5 | 2.7 | 0.2 |
| 195.4 | A | 0.1 | 0.0 | 1.2 | 1.9 | 3.2 | 0.1 |
| 198.9 | A | 0.8 | 0.3 | 0.3 | 0.1 | 1.5 | 0.1 |
| 200.9 | A | 0.1 | 0.5 | 0.5 | 0.1 | 0.0 | 0.0 |
| 202.5 | A | 0.2 | 0.2 | 1.1 | 0.0 | 1.7 | 0.0 |
| 203.4 | A | 0.1 | 0.2 | 0.0 | 0.0 | 0.0 | 0.0 |
| 203.4 | A | 0.0 | 1.7 | 0.9 | 0.4 | 1.0 | 0.1 |
| 205.0 | A | 0.0 | 0.2 | 0.3 | 0.0 | 0.1 | 0.0 |
| 207.3 | A | 0.1 | 0.2 | 0.2 | 0.4 | 0.0 | 0.2 |
| 208.1 | A | 0.1 | 0.1 | 0.2 | 0.0 | 0.2 | 0.1 |
| 208.9 | A | 0.0 | 0.4 | 0.0 | 0.0 | 0.0 | 0.0 |
| 211.7 | A | 0.2 | 0.5 | 0.0 | 0.1 | 0.1 | 0.0 |
| 214.6 | A | 0.0 | 0.0 | 0.1 | 0.0 | 0.0 | 0.0 |
| 218.7 | A | 0.0 | 0.2 | 0.3 | 0.0 | 0.0 | 0.2 |
| 219.3 | A | 1.8 | 0.1 | 1.3 | 0.1 | 0.0 | 0.1 |
| 226.7 | A | 0.5 | 0.0 | 0.1 | 0.0 | 0.0 | 0.0 |
| 228.7 | A | 0.0 | 0.0 | 0.0 | 0.0 | 0.0 | 0.0 |
| 231.1 | A | 2.1 | 0.0 | 4.0 | 0.0 | 0.0 | 0.7 |
| 234.8 | A | 0.0 | 0.0 | 0.4 | 0.0 | 0.0 | 0.0 |
| 235.7 | A | 0.1 | 0.2 | 0.0 | 0.0 | 0.1 | 0.0 |
| 239.5 | A | 0.0 | 0.1 | 0.0 | 0.0 | 0.0 | 0.0 |
| 242.3 | A | 0.0 | 0.3 | 0.0 | 0.0 | 0.0 | 0.1 |
| 244.1 | A | 0.3 | 0.2 | 0.0 | 0.0 | 0.0 | 0.2 |
| 245.2 | A | 0.0 | 1.1 | 0.0 | 0.0 | 0.0 | 0.5 |
| 247.1 | A | 0.6 | 0.0 | 0.1 | 0.1 | 0.0 | 0.0 |
| 247.9 | A | 0.3 | 5.3 | 0.6 | 0.0 | 0.2 | 2.8 |
| 249.5 | A | 0.8 | 3.1 | 0.0 | 0.0 | 0.0 | 2.4 |
| 249.8 | A | 0.1 | 1.9 | 0.0 | 0.0 | 0.0 | 0.3 |
| 250.3 | A | 2.9 | 8.8 | 0.0 | 0.0 | 0.0 | 1.1 |
| 250.8 | A | 0.2 | 2.7 | 0.1 | 0.0 | 0.0 | 0.6 |
| 254.3 | A | 0.2 | 0.9 | 0.0 | 0.0 | 0.0 | 0.0 |
| 257.4 | A | 0.0 | 0.0 | 0.2 | 0.0 | 0.0 | 0.1 |
| 258.8 | A | 0.2 | 0.5 | 0.4 | 0.0 | 0.0 | 0.0 |
| 260.2 | A | 1.2 | 1.5 | 0.2 | 0.0 | 0.0 | 0.0 |
| 266.6 | A | 0.1 | 0.5 | 0.0 | 0.0 | 0.0 | 0.1 |
| 269.8 | A | 0.6 | 5.1 | 26.8 | 0.0 | 0.0 | 0.9 |
| 273.7 | A | 0.8 | 4.6 | 0.1 | 0.0 | 0.0 | 0.1 |
| 274.6 | A | 0.0 | 0.0 | 0.3 | 0.1 | 0.0 | 0.0 |
| 275.8 | A | 0.0 | 0.5 | 0.2 | 0.0 | 0.0 | 0.0 |
| 278.7 | A | 0.0 | 0.0 | 2.4 | 0.0 | 0.0 | 0.0 |
| 279.1 | A | 1.1 | 3.3 | 1.9 | 0.0 | 0.0 | 0.3 |
| 282.9 | A | 0.6 | 6.4 | 0.6 | 0.1 | 0.1 | 0.4 |
| 294.0 | A | 0.0 | 1.5 | 4.4 | 0.1 | 0.7 | 1.0 |
| 295.7 | A | 0.1 | 0.4 | 0.0 | 0.1 | 0.3 | 0.3 |
| 298.7 | A | 0.5 | 0.0 | 2.9 | 0.1 | 1.4 | 0.8 |
| 303.2 | A | 0.1 | 0.7 | 0.0 | 0.0 | 0.0 | 0.1 |
| 304.7 | A | 0.0 | 0.2 | 0.1 | 0.0 | 0.0 | 0.1 |
| 306.3 | A | 0.1 | 0.2 | 0.0 | 0.0 | 0.0 | 0.0 |
| 310.9 | A | 0.0 | 0.8 | 0.2 | 0.0 | 0.0 | 0.2 |
| 318.0 | A | 0.1 | 0.1 | 0.8 | 0.0 | 0.1 | 0.0 |
| 319.5 | A | 0.1 | 0.6 | 0.3 | 0.0 | 0.0 | 0.0 |
| 323.9 | A | 0.1 | 0.0 | 0.6 | 0.0 | 0.0 | 0.0 |
| 326.8 | A | 0.0 | 0.6 | 0.1 | 0.0 | 0.0 | 0.2 |
| 327.1 | A | 0.1 | 0.1 | 0.0 | 0.0 | 0.0 | 0.0 |
| 327.8 | A | 0.0 | 0.2 | 0.0 | 0.1 | 0.0 | 0.0 |
| 330.0 | A | 0.8 | 0.2 | 1.2 | 0.0 | 0.1 | 0.2 |
| 331.6 | A | 0.0 | 0.5 | 0.7 | 0.0 | 0.0 | 0.0 |
| 333.5 | A | 4.6 | 1.9 | 5.1 | 0.1 | 0.0 | 0.1 |
| 338.4 | A | 0.1 | 0.3 | 0.0 | 0.2 | 0.0 | 0.0 |
| 342.1 | A | 0.0 | 0.0 | 0.0 | 0.2 | 0.0 | 0.0 |
| 348.4 | A | 0.0 | 0.1 | 0.0 | 0.0 | 0.0 | 0.0 |
| 349.2 | A | 0.1 | 0.1 | 0.0 | 0.0 | 0.0 | 0.0 |
| 363.2 | A | 0.2 | 0.3 | 0.1 | 0.0 | 0.0 | 0.0 |
| 366.7 | A | 0.1 | 0.0 | 0.0 | 0.0 | 0.0 | 0.0 |
| 368.1 | A | 0.5 | 0.6 | 0.2 | 0.0 | 0.0 | 0.1 |
| 378.2 | A | 0.0 | 0.0 | 0.1 | 0.0 | 0.0 | 0.0 |
| 379.6 | A | 0.2 | 0.0 | 0.3 | 0.0 | 0.0 | 0.0 |
| 380.9 | A | 0.2 | 0.0 | 0.1 | 0.0 | 0.0 | 0.0 |
| 382.6 | A | 1.7 | 0.2 | 0.4 | 0.1 | 0.0 | 0.0 |
| 386.5 | A | 1.3 | 0.1 | 0.1 | 0.0 | 0.0 | 0.3 |
| 387.5 | A | 1.1 | 0.0 | 0.1 | 0.0 | 0.0 | 0.5 |
| 390.5 | A | 21.2 | 6.4 | 6.0 | 0.0 | 0.0 | 1.4 |
| 393.8 | A | 0.0 | 0.6 | 0.1 | 0.0 | 0.0 | 0.2 |
| 398.8 | A | 6.4 | 1.1 | 1.7 | 0.0 | 0.0 | 0.4 |
| 400.5 | A | 0.2 | 0.2 | 0.0 | 0.0 | 0.0 | 0.1 |
| 401.3 | A | 1.3 | 1.3 | 0.6 | 0.0 | 0.0 | 0.1 |
| 402.6 | A | 0.2 | 0.0 | 0.2 | 0.0 | 0.0 | 0.1 |
| 406.2 | A | 6.9 | 1.8 | 3.7 | 0.0 | 0.0 | 0.4 |
| 410.2 | A | 0.0 | 0.0 | 0.0 | 0.0 | 0.0 | 0.0 |
| 422.9 | A | 0.0 | 0.6 | 0.0 | 0.0 | 0.0 | 0.0 |
| 424.7 | A | 0.0 | 0.1 | 0.0 | 0.0 | 0.1 | 0.0 |
| 428.9 | A | 2.9 | 1.0 | 2.4 | 0.3 | 1.3 | 0.5 |
| 431.5 | A | 0.5 | 0.0 | 0.1 | 0.0 | 0.1 | 0.0 |
| 434.3 | A | 1.9 | 0.4 | 0.8 | 0.0 | 0.0 | 0.1 |
| 443.2 | A | 0.1 | 0.1 | 0.1 | 0.0 | 0.0 | 0.0 |
| 448.0 | A | 0.0 | 0.4 | 0.0 | 0.0 | 0.0 | 0.2 |
| 450.0 | A | 0.0 | 0.0 | 0.0 | 0.0 | 0.0 | 0.1 |
| 454.1 | A | 0.7 | 0.1 | 0.8 | 0.0 | 0.1 | 0.1 |
| 460.8 | A | 0.6 | 0.1 | 0.6 | 0.0 | 0.1 | 0.1 |
| 464.8 | A | 22.8 | 9.5 | 18.7 | 1.3 | 6.3 | 0.7 |
| 478.5 | A | 0.0 | 0.6 | 2.7 | 0.0 | 0.3 | 0.1 |
| 479.8 | A | 0.0 | 0.8 | 3.0 | 0.1 | 0.6 | 0.3 |
| 482.4 | A | 0.1 | 0.1 | 0.0 | 0.0 | 0.0 | 0.0 |
| 497.5 | A | 0.0 | 0.0 | 0.0 | 0.0 | 0.0 | 0.0 |

The polar modes' values are for transverse waves, and a geometry that makes a longitudinal or an oblique wave would shift them.

The Raman tensors are static ones, which hold for a laser well below the crystal's electronic transitions. On its k-mesh, r²SCAN+rVV10 gives a gap of 1.25 eV and a smallest direct gap of 1.70 eV. The r²SCAN run for the field gives a gap of 1.28 eV on its own mesh. The laser's 2.33 eV is above every gap calculated here, so the crystal is likely to absorb the light and scatter it resonantly.

These gaps are only a guide to where absorption starts, since semilocal functionals tend to make gaps too small, a k-mesh can miss the band edges, and excitons are left out. The modes' frequencies and symmetries don't depend on the laser, but the strengths are those of scattering far from resonance, and a spectrum measured with this laser may have different ones.

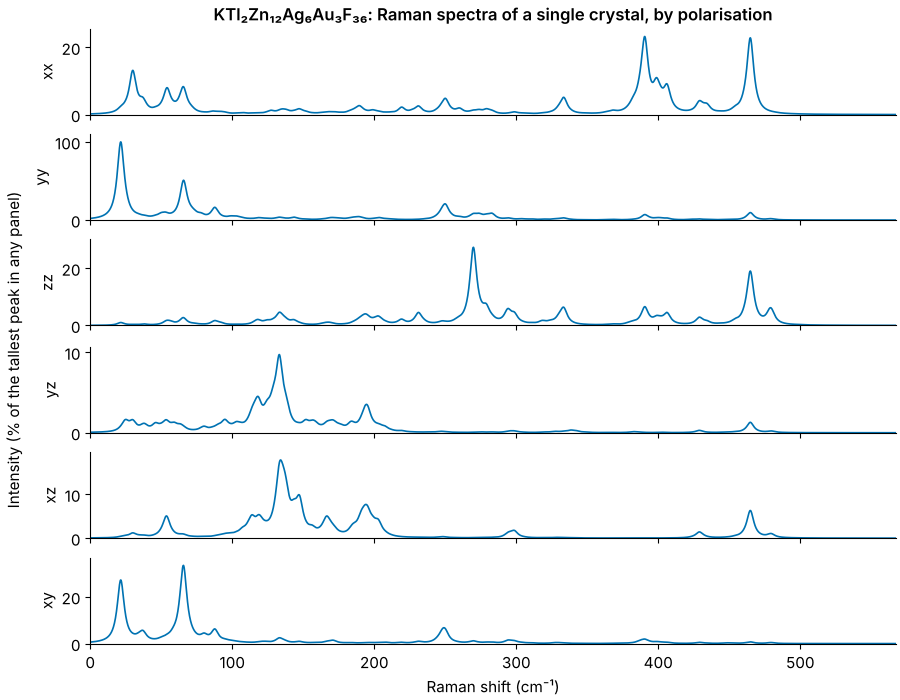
The Raman spectra of a single crystal of polymorph F1-3 of KTl2Zn12Ag6Au3F36 at 532 nm and 300 K, with resonance left out. Each panel's two letters are the Cartesian axes along which the incoming and the scattered light are polarised, and each has its own scale. Lines are drawn 6 cm⁻¹ wide.
